# Photoelasticity: Ba2Ge3Br16, polymorph S1

The nominal charges in Ba2Ge3Br16 are Ba +2, Ge +4 and Br -1.

The modes are from r²SCAN+rVV10, and the response to a field from r²SCAN, in our DFT code.

A strain changes the refractive indices. The photoelastic tensor p is the slope of the inverse of ε∞ against the strain.

The relaxed cell was strained in each of the six ways, in both senses, with the atoms held at their fractional places. The stress in GPa, positive in tension, and the forces in eV/Å are from r²SCAN+rVV10 on a mesh of 4×4×2 k-points. ε∞ is from r²SCAN on a mesh of 3×3×1. Shears are engineering strains, and tensors are listed as xx, yy, zz, yz, xz and xy. Our DFT code returned:

```
strain xx +1%
stress 0.6206 0.0928 0.2807 0.0000 0.0193 0.0034
ε∞ 3.274418 3.071683 3.310155 0.002629 0.043168 0.004496
Ge1 -0.01359 0.00820 -0.17426
Ge2 0.01222 0.00829 0.18219
Ge3 -0.00011 -0.00267 -0.17902
Ge4 -0.01379 -0.00734 -0.17482
Ge5 0.01139 -0.00644 0.18321
Ge6 -0.00074 0.00034 -0.17911
Br1 -0.01875 0.00265 -0.00091
Br2 -0.01273 0.01123 0.02098
Br3 -0.01278 -0.01127 0.02099
Br4 -0.01911 -0.00267 -0.00082
Br5 0.17385 0.00382 0.09598
Br6 -0.16683 -0.00422 0.07741
Br7 0.00101 -0.00410 -0.00653
Br8 0.00175 0.00362 -0.00755
Br9 -0.17361 -0.00109 -0.09790
Br10 0.16778 -0.00099 -0.07971
Br11 0.00019 0.00346 0.00627
Br12 -0.00185 -0.00498 0.00621
Br13 0.18217 0.00344 0.09831
Br14 -0.18137 -0.00325 0.09853
Br15 -0.00117 -0.00650 -0.00943
Br16 0.00100 0.00608 -0.00967
Br17 0.01880 0.00323 -0.00388
Br18 0.01844 -0.00324 -0.00400
Br19 0.01268 -0.01133 -0.02333
Br20 0.01237 0.01109 -0.02334
Br21 0.17374 -0.00422 0.09570
Br22 -0.16690 0.00467 0.07727
Br23 0.00144 -0.00400 -0.00715
Br24 0.00143 0.00353 -0.00644
Br25 -0.17372 -0.00667 -0.09722
Br26 0.16692 0.00856 -0.08077
Br27 0.00167 0.00432 0.00598
Br28 -0.00332 -0.00348 0.00620
Br29 0.18176 0.00501 0.09791
Br30 -0.18200 -0.00280 0.09819
Br31 -0.00113 -0.00707 -0.00951
Br32 0.00203 0.00679 -0.01004
Ba1 0.01424 -0.01013 -0.01488
Ba2 -0.01398 -0.01063 0.02207
Ba3 0.01433 0.01017 -0.01532
Ba4 -0.01371 0.01058 0.02219

strain xx -1%
stress -0.6641 -0.0993 -0.3009 -0.0003 -0.0247 -0.0035
ε∞ 3.266365 3.107153 3.327257 0.002604 0.040835 0.004194
Ge1 0.00939 -0.00825 0.18982
Ge2 -0.01215 -0.00764 -0.19751
Ge3 -0.00025 0.00111 0.19863
Ge4 0.00949 0.00934 0.18946
Ge5 -0.01011 0.00764 -0.19848
Ge6 0.00088 -0.00169 0.19864
Br1 0.02241 -0.00351 0.00308
Br2 0.01230 -0.01456 -0.02091
Br3 0.01233 0.01422 -0.02133
Br4 0.02262 0.00352 0.00351
Br5 -0.18497 -0.00476 -0.10512
Br6 0.17998 0.00407 -0.08624
Br7 0.00049 0.00428 0.00739
Br8 -0.00074 -0.00390 0.00778
Br9 0.18467 -0.00022 0.10641
Br10 -0.17992 0.00085 0.08730
Br11 -0.00061 -0.00539 -0.00601
Br12 0.00197 0.00510 -0.00603
Br13 -0.19493 -0.00238 -0.10729
Br14 0.19366 0.00464 -0.10673
Br15 0.00192 0.00740 0.00985
Br16 -0.00131 -0.00807 0.00892
Br17 -0.02282 -0.00351 0.00130
Br18 -0.02234 0.00351 -0.00071
Br19 -0.01218 0.01399 0.02408
Br20 -0.01213 -0.01400 0.02405
Br21 -0.18484 0.00522 -0.10538
Br22 0.18006 -0.00481 -0.08649
Br23 -0.00079 0.00349 0.00814
Br24 0.00042 -0.00475 0.00732
Br25 0.18503 0.00847 0.10591
Br26 -0.17898 -0.00913 0.08794
Br27 -0.00231 -0.00401 -0.00555
Br28 0.00368 0.00488 -0.00616
Br29 -0.19412 -0.00488 -0.10738
Br30 0.19427 0.00377 -0.10730
Br31 0.00208 0.00609 0.00907
Br32 -0.00158 -0.00657 0.00946
Ba1 -0.01669 0.00919 0.01558
Ba2 0.01642 0.01089 -0.02213
Ba3 -0.01630 -0.00919 0.01551
Ba4 0.01603 -0.01044 -0.02240

strain yy +1%
stress 0.0934 0.6599 0.2691 0.0001 0.0025 -0.0051
ε∞ 3.257800 3.083552 3.311425 0.002688 0.043622 0.004503
Ge1 0.00004 -0.00549 0.18358
Ge2 -0.00233 -0.00346 -0.18985
Ge3 -0.00045 0.00227 0.18049
Ge4 0.00005 0.00697 0.18315
Ge5 -0.00126 0.00404 -0.19134
Ge6 0.00053 -0.00231 0.18082
Br1 0.00381 -0.02711 -0.03238
Br2 -0.01384 -0.01307 0.01551
Br3 -0.01372 0.01305 0.01517
Br4 0.00371 0.02700 -0.03205
Br5 0.00000 -0.00174 0.00457
Br6 0.00231 -0.00401 0.00745
Br7 -0.00453 -0.17735 -0.09626
Br8 0.00271 0.18294 -0.09695
Br9 0.00018 -0.00086 -0.00427
Br10 -0.00227 -0.00517 -0.00653
Br11 -0.00643 0.18221 0.10037
Br12 0.00969 -0.17937 0.09999
Br13 0.00419 -0.00110 0.00893
Br14 -0.00442 0.00222 0.00935
Br15 0.00558 -0.18367 -0.09971
Br16 -0.00498 0.17957 -0.09975
Br17 -0.00374 -0.02701 0.03635
Br18 -0.00393 0.02695 0.03520
Br19 0.01405 0.01258 -0.01243
Br20 0.01383 -0.01279 -0.01241
Br21 0.00001 0.00200 0.00431
Br22 0.00228 0.00371 0.00730
Br23 0.00131 -0.18363 -0.09653
Br24 -0.00315 0.17653 -0.09620
Br25 -0.00002 0.00351 -0.00442
Br26 -0.00177 0.00226 -0.00712
Br27 -0.00077 0.18038 0.10064
Br28 0.00364 -0.18299 0.10025
Br29 0.00450 -0.00102 0.00878
Br30 -0.00452 0.00194 0.00900
Br31 0.00441 -0.18176 -0.09967
Br32 -0.00427 0.18337 -0.09997
Ba1 -0.02590 0.01855 -0.01422
Ba2 0.02557 0.02002 0.00762
Ba3 -0.02563 -0.01846 -0.01459
Ba4 0.02554 -0.01970 0.00780

strain yy -1%
stress -0.0987 -0.7103 -0.2882 -0.0004 -0.0040 0.0059
ε∞ 3.281871 3.095782 3.325888 0.002546 0.040055 0.004201
Ge1 -0.00415 0.00661 -0.20035
Ge2 0.00252 0.00500 0.20728
Ge3 0.00013 -0.00443 -0.19428
Ge4 -0.00429 -0.00624 -0.20085
Ge5 0.00239 -0.00372 0.20901
Ge6 -0.00056 0.00133 -0.19468
Br1 -0.00652 0.03167 0.03706
Br2 0.01332 0.01449 -0.01442
Br3 0.01318 -0.01483 -0.01448
Br4 -0.00660 -0.03154 0.03723
Br5 0.00028 0.00150 -0.00611
Br6 -0.00088 0.00372 -0.00914
Br7 0.00656 0.18939 0.10525
Br8 -0.00194 -0.19580 0.10552
Br9 -0.00057 -0.00042 0.00508
Br10 0.00197 0.00547 0.00695
Br11 0.00705 -0.19698 -0.10874
Br12 -0.01098 0.19186 -0.10828
Br13 -0.00470 0.00271 -0.00966
Br14 0.00459 -0.00148 -0.00935
Br15 -0.00578 0.19757 0.10881
Br16 0.00555 -0.19410 0.10756
Br17 0.00611 0.03216 -0.04149
Br18 0.00641 -0.03210 -0.04239
Br19 -0.01347 -0.01467 0.01215
Br20 -0.01349 0.01462 0.01209
Br21 0.00027 -0.00178 -0.00640
Br22 -0.00084 -0.00362 -0.00936
Br23 -0.00078 0.19576 0.10587
Br24 0.00541 -0.18958 0.10520
Br25 -0.00016 -0.00303 0.00544
Br26 0.00139 -0.00197 0.00710
Br27 0.00059 -0.19260 -0.10877
Br28 -0.00400 0.19737 -0.10888
Br29 -0.00468 0.00189 -0.01004
Br30 0.00460 -0.00155 -0.00989
Br31 -0.00425 0.19340 0.10780
Br32 0.00558 -0.19603 0.10802
Ba1 0.02761 -0.02222 0.01371
Ba2 -0.02729 -0.02250 -0.00643
Ba3 0.02780 0.02218 0.01356
Ba4 -0.02737 0.02253 -0.00674

strain zz +1%
stress 0.2822 0.2693 0.4320 0.0002 0.0177 -0.0012
ε∞ 3.253173 3.074033 3.311398 0.002574 0.041695 0.004169
Ge1 -0.00118 0.00704 -0.00880
Ge2 -0.00141 0.00612 0.01971
Ge3 -0.00041 -0.00322 -0.01009
Ge4 -0.00114 -0.00645 -0.00921
Ge5 0.00045 -0.00556 0.01994
Ge6 0.00028 0.00128 -0.00951
Br1 -0.00786 -0.00811 -0.03577
Br2 0.00986 -0.00603 0.03422
Br3 0.00994 0.00598 0.03314
Br4 -0.00782 0.00804 -0.03559
Br5 0.07533 0.00464 0.07336
Br6 -0.07292 -0.00427 0.05387
Br7 -0.00387 -0.08147 -0.07399
Br8 0.00015 0.07819 -0.06982
Br9 -0.07545 0.00152 -0.07391
Br10 0.07285 -0.00174 -0.05318
Br11 -0.00507 0.08071 0.06755
Br12 0.01001 -0.08369 0.07025
Br13 0.07863 0.00251 0.07098
Br14 -0.07896 -0.00195 0.07180
Br15 0.00650 -0.08127 -0.06630
Br16 -0.00591 0.08227 -0.06935
Br17 0.00806 -0.00783 0.03547
Br18 0.00732 0.00783 0.03492
Br19 -0.00987 0.00581 -0.03339
Br20 -0.01001 -0.00587 -0.03348
Br21 0.07537 -0.00501 0.07323
Br22 -0.07290 0.00460 0.05369
Br23 -0.00123 -0.07839 -0.06910
Br24 -0.00247 0.08106 -0.07414
Br25 -0.07462 -0.00684 -0.07320
Br26 0.07341 0.00734 -0.05561
Br27 -0.00236 0.08417 0.06994
Br28 0.00687 -0.08068 0.06676
Br29 0.07887 0.00323 0.07095
Br30 -0.07879 -0.00183 0.07094
Br31 0.00573 -0.08338 -0.06897
Br32 -0.00550 0.08178 -0.06743
Ba1 0.00896 0.00876 -0.01547
Ba2 -0.00899 0.00934 0.01589
Ba3 0.00929 -0.00907 -0.01542
Ba4 -0.00915 -0.00957 0.01511

strain zz -1%
stress -0.2992 -0.2878 -0.4480 -0.0004 -0.0216 0.0015
ε∞ 3.286286 3.104796 3.325657 0.002657 0.041968 0.004524
Ge1 -0.00225 -0.00708 0.00892
Ge2 0.00093 -0.00540 -0.01996
Ge3 0.00009 0.00168 0.01363
Ge4 -0.00241 0.00846 0.00840
Ge5 -0.00010 0.00669 -0.02009
Ge6 -0.00028 -0.00267 0.01295
Br1 0.00661 0.00733 0.04075
Br2 -0.01179 0.00496 -0.03396
Br3 -0.01191 -0.00528 -0.03317
Br4 0.00638 -0.00726 0.04107
Br5 -0.07848 -0.00551 -0.07561
Br6 0.07782 0.00427 -0.05357
Br7 0.00558 0.08533 0.07629
Br8 0.00085 -0.08177 0.07117
Br9 0.07853 -0.00302 0.07539
Br10 -0.07658 0.00189 0.05143
Br11 0.00539 -0.08605 -0.06819
Br12 -0.01086 0.08747 -0.07115
Br13 -0.08243 -0.00128 -0.07279
Br14 0.08245 0.00310 -0.07290
Br15 -0.00658 0.08556 0.06752
Br16 0.00634 -0.08783 0.06956
Br17 -0.00722 0.00761 -0.04088
Br18 -0.00630 -0.00764 -0.04242
Br19 0.01185 -0.00541 0.03388
Br20 0.01174 0.00520 0.03393
Br21 -0.07852 0.00593 -0.07604
Br22 0.07783 -0.00488 -0.05376
Br23 0.00201 0.08117 0.07119
Br24 0.00442 -0.08598 0.07648
Br25 0.07782 0.00840 0.07487
Br26 -0.07730 -0.00784 0.05365
Br27 0.00241 -0.08755 -0.07054
Br28 -0.00738 0.08550 -0.06758
Br29 -0.08236 -0.00279 -0.07330
Br30 0.08216 0.00259 -0.07289
Br31 -0.00553 0.08596 0.06945
Br32 0.00677 -0.08498 0.06766
Ba1 -0.00972 -0.00918 0.01723
Ba2 0.00975 -0.00851 -0.01703
Ba3 -0.00958 0.00958 0.01663
Ba4 0.00985 0.00922 -0.01622

strain yz +2%
stress -0.0041 -0.0270 -0.0140 0.5638 -0.0051 -0.0030
ε∞ 3.270159 3.089933 3.319401 0.008910 0.041130 0.005699
Ge1 0.01777 0.34954 -0.00003
Ge2 0.03327 -0.34590 0.02652
Ge3 -0.01665 0.34168 -0.01588
Ge4 -0.02010 0.34987 -0.03015
Ge5 -0.00281 -0.34922 0.00147
Ge6 -0.01348 0.34223 -0.00878
Br1 0.00784 -0.06837 -0.00357
Br2 -0.00695 0.02057 -0.01300
Br3 0.00526 0.02085 0.01214
Br4 -0.00939 -0.07044 0.00850
Br5 0.00697 0.03641 0.01163
Br6 0.00222 0.03975 -0.00837
Br7 -0.00786 -0.19382 -0.16801
Br8 -0.00369 -0.21808 0.17871
Br9 0.00306 -0.03864 0.00696
Br10 -0.00212 -0.04206 -0.00094
Br11 -0.00182 0.19544 0.17055
Br12 -0.00824 0.21491 -0.18661
Br13 0.00463 0.03884 0.00412
Br14 0.00571 0.03895 -0.00626
Br15 -0.00136 -0.19833 -0.17256
Br16 0.00052 -0.21990 0.18898
Br17 0.00937 0.07119 -0.00830
Br18 -0.00761 0.06756 0.00249
Br19 0.00670 -0.02086 0.01370
Br20 -0.00567 -0.02092 -0.01171
Br21 -0.00851 0.03705 -0.01487
Br22 -0.00100 0.04027 0.00644
Br23 0.00323 -0.19691 -0.16367
Br24 0.00905 -0.21568 0.18427
Br25 -0.01092 -0.03778 -0.01756
Br26 -0.00616 -0.04161 0.01455
Br27 0.00806 0.19405 0.17351
Br28 0.00304 0.21883 -0.18389
Br29 0.00388 0.03856 0.00509
Br30 0.00433 0.03881 -0.00515
Br31 -0.00086 -0.19743 -0.17519
Br32 -0.00042 -0.21970 0.18668
Ba1 -0.01076 -0.01574 0.01144
Ba2 -0.01109 0.01072 0.00596
Ba3 0.01155 -0.01044 -0.00691
Ba4 0.01100 0.01569 -0.01228

strain yz -2%
stress -0.0048 -0.0281 -0.0152 -0.5640 0.0035 0.0038
ε∞ 3.270356 3.089399 3.318973 -0.003733 0.042767 0.002976
Ge1 -0.02186 -0.34887 -0.02924
Ge2 -0.03315 0.34729 0.00123
Ge3 0.01634 -0.34325 -0.00759
Ge4 0.01587 -0.34857 -0.00006
Ge5 0.00388 0.34986 0.02658
Ge6 0.01340 -0.34360 -0.01495
Br1 -0.00921 0.07056 0.00837
Br2 0.00583 -0.02132 0.01185
Br3 -0.00642 -0.02056 -0.01362
Br4 0.00782 0.06825 -0.00318
Br5 -0.00796 -0.03704 -0.01374
Br6 -0.00023 -0.04041 0.00570
Br7 0.01010 0.21527 0.18407
Br8 0.00449 0.19655 -0.16430
Br9 -0.00220 0.03749 -0.00558
Br10 0.00119 0.04152 0.00239
Br11 0.00274 -0.21908 -0.18386
Br12 0.00647 -0.19306 0.17254
Br13 -0.00617 -0.03762 -0.00538
Br14 -0.00449 -0.03771 0.00572
Br15 0.00076 0.22102 0.18670
Br16 0.00038 0.19599 -0.17550
Br17 -0.00835 -0.06843 0.00292
Br18 0.00871 -0.07034 -0.00985
Br19 -0.00551 0.02091 -0.01181
Br20 0.00658 0.02062 0.01354
Br21 0.00752 -0.03638 0.01221
Br22 0.00300 -0.03990 -0.00948
Br23 -0.00253 0.21763 0.17878
Br24 -0.00669 0.19319 -0.16813
Br25 0.01208 0.03918 0.01920
Br26 0.00521 0.04166 -0.01366
Br27 -0.00797 -0.21559 -0.18739
Br28 -0.00388 -0.19572 0.17046
Br29 -0.00511 -0.03833 -0.00688
Br30 -0.00321 -0.03793 0.00372
Br31 0.00070 0.21837 0.18889
Br32 0.00215 0.19808 -0.17343
Ba1 0.01075 0.01031 -0.00587
Ba2 0.01115 -0.01496 -0.01064
Ba3 -0.01111 0.01596 0.01193
Ba4 -0.01106 -0.01104 0.00735

strain xz +2%
stress 0.0164 0.0006 0.0229 -0.0044 0.5677 0.0000
ε∞ 3.266678 3.092393 3.319183 0.002165 0.041759 0.004256
Ge1 -0.31366 0.01971 -0.00083
Ge2 0.31703 0.03900 -0.00053
Ge3 -0.35151 -0.02449 0.01588
Ge4 -0.31395 -0.01670 -0.00121
Ge5 0.31889 0.00286 0.00233
Ge6 -0.35115 -0.01905 0.01669
Br1 -0.00559 0.00561 -0.01362
Br2 0.03772 -0.01200 0.02377
Br3 0.03816 0.01131 0.02387
Br4 -0.00605 -0.00578 -0.01325
Br5 0.19839 0.00699 0.16137
Br6 0.18069 0.00082 -0.16193
Br7 -0.03662 -0.00794 -0.00574
Br8 -0.03800 -0.00610 0.00322
Br9 -0.19931 0.00216 -0.16018
Br10 -0.17972 -0.00256 0.15889
Br11 0.03614 -0.00978 -0.01538
Br12 0.03503 -0.01109 0.01938
Br13 0.19789 0.00557 0.16542
Br14 0.21911 0.00627 -0.18085
Br15 -0.03383 0.00489 0.01477
Br16 -0.03261 0.00307 -0.01405
Br17 0.00514 0.00608 0.01403
Br18 0.00692 -0.00586 0.01178
Br19 -0.03796 0.01141 -0.02346
Br20 -0.03793 -0.01144 -0.02339
Br21 0.19836 -0.00749 0.16112
Br22 0.18077 -0.00177 -0.16208
Br23 -0.03805 0.00413 0.00118
Br24 -0.03646 0.00582 -0.00329
Br25 -0.19865 -0.01054 -0.15915
Br26 -0.18115 -0.00606 0.15909
Br27 0.03553 0.00157 -0.00951
Br28 0.03565 0.00166 0.01199
Br29 0.19776 0.00609 0.16535
Br30 0.21915 0.00526 -0.18077
Br31 -0.03356 0.00446 0.01262
Br32 -0.03307 0.00291 -0.01382
Ba1 -0.03594 -0.00238 0.01520
Ba2 0.03600 -0.00202 -0.01476
Ba3 -0.03597 0.00306 0.01516
Ba4 0.03642 0.00232 -0.01530

strain xz -2%
stress -0.0715 -0.0125 -0.0556 0.0042 -0.5734 -0.0004
ε∞ 3.273631 3.087164 3.319291 0.003084 0.041935 0.004422
Ge1 0.31267 -0.02075 0.03032
Ge2 -0.31998 -0.03935 -0.02909
Ge3 0.35114 0.02313 0.01618
Ge4 0.31284 0.01969 0.02977
Ge5 -0.32096 -0.00090 -0.03202
Ge6 0.35116 0.01762 0.01535
Br1 0.00565 -0.00641 0.01265
Br2 -0.03998 0.01074 -0.02791
Br3 -0.04046 -0.01048 -0.02846
Br4 0.00591 0.00657 0.01280
Br5 -0.21865 -0.00781 -0.17986
Br6 -0.16049 -0.00077 0.14716
Br7 0.03809 0.00958 0.00720
Br8 0.03881 0.00442 -0.00215
Br9 0.21950 -0.00306 0.17804
Br10 0.16080 0.00249 -0.14557
Br11 -0.03517 0.00601 0.01505
Br12 -0.03616 0.01310 -0.01959
Br13 -0.21963 -0.00471 -0.18078
Br14 -0.19771 -0.00459 0.16609
Br15 0.03333 -0.00239 -0.01406
Br16 0.03355 -0.00677 0.01359
Br17 -0.00568 -0.00628 -0.01336
Br18 -0.00715 0.00605 -0.01335
Br19 0.04029 -0.01086 0.02849
Br20 0.04001 0.01060 0.02837
Br21 -0.21862 0.00840 -0.18017
Br22 -0.16055 0.00138 0.14694
Br23 0.03871 -0.00324 0.00064
Br24 0.03806 -0.00850 0.00478
Br25 0.21890 0.01240 0.17698
Br26 0.16199 0.00508 -0.14591
Br27 -0.03478 -0.00301 0.00966
Br28 -0.03639 0.00157 -0.01251
Br29 -0.21915 -0.00616 -0.18127
Br30 -0.19784 -0.00424 0.16523
Br31 0.03332 -0.00384 -0.01283
Br32 0.03474 -0.00424 0.01351
Ba1 0.03495 -0.00251 -0.01057
Ba2 -0.03495 -0.00165 0.01064
Ba3 0.03540 0.00191 -0.01105
Ba4 -0.03549 0.00176 0.01107

strain xy +2%
stress 0.0037 -0.0181 -0.0056 -0.0035 -0.0006 0.2258
ε∞ 3.269271 3.090097 3.318179 0.004311 0.042554 0.003999
Ge1 0.00924 0.00664 0.02089
Ge2 0.00938 -0.00698 0.04024
Ge3 -0.00301 -0.00168 -0.02190
Ge4 -0.01304 0.00714 -0.01932
Ge5 -0.00889 -0.00584 0.00213
Ge6 0.00177 0.00044 -0.01625
Br1 0.01828 0.02218 0.01051
Br2 0.02284 -0.02101 -0.00473
Br3 -0.02061 -0.01910 0.00351
Br4 -0.02060 0.02053 -0.00773
Br5 0.01134 0.02519 0.00883
Br6 -0.01358 -0.02225 0.00265
Br7 -0.02644 -0.01162 -0.00831
Br8 0.02819 0.00444 -0.00384
Br9 0.00057 -0.02584 0.00525
Br10 -0.00606 0.02191 0.00038
Br11 0.02944 -0.01487 -0.00621
Br12 -0.02854 0.02165 -0.01127
Br13 0.00714 0.02949 0.00568
Br14 -0.00882 -0.02828 0.00541
Br15 -0.03005 0.01329 0.00354
Br16 0.03020 -0.01289 0.00425
Br17 0.02032 -0.02021 0.00783
Br18 -0.01842 -0.02249 -0.01150
Br19 -0.02270 0.02077 0.00470
Br20 0.02060 0.01903 -0.00374
Br21 -0.01104 0.02541 -0.01215
Br22 0.01511 -0.02156 -0.00582
Br23 -0.02729 0.00041 0.00268
Br24 0.02773 -0.00829 0.00722
Br25 -0.01843 -0.02549 -0.01364
Br26 0.02384 0.02275 -0.00892
Br27 0.02731 -0.00299 0.00286
Br28 -0.02892 0.01078 -0.00148
Br29 0.01001 0.02949 0.00537
Br30 -0.00736 -0.02859 0.00509
Br31 -0.02948 0.00980 0.00360
Br32 0.02999 -0.01154 0.00289
Ba1 -0.02843 -0.05372 -0.00833
Ba2 -0.03306 0.05773 -0.01051
Ba3 0.03309 -0.05714 0.01103
Ba4 0.02838 0.05328 0.00912

strain xy -2%
stress -0.0100 0.0038 -0.0002 0.0032 -0.0010 -0.2259
ε∞ 3.269732 3.088307 3.319679 0.001569 0.041930 0.003776
Ge1 -0.01267 -0.00614 -0.02123
Ge2 -0.00999 0.00798 -0.03956
Ge3 0.00267 -0.00007 0.02494
Ge4 0.00949 -0.00572 0.01804
Ge5 0.00940 0.00647 -0.00135
Ge6 -0.00178 -0.00162 0.01923
Br1 -0.02047 -0.02048 -0.00772
Br2 -0.02103 0.01899 0.00441
Br3 0.02239 0.02073 -0.00424
Br4 0.01823 -0.02225 0.01101
Br5 -0.01009 -0.02543 -0.01125
Br6 0.01376 0.02141 -0.00474
Br7 0.02765 0.01037 0.00871
Br8 -0.02713 -0.00337 0.00380
Br9 -0.00203 0.02469 -0.00355
Br10 0.00701 -0.02231 0.00054
Br11 -0.02952 0.01390 0.00648
Br12 0.02858 -0.02247 0.01154
Br13 -0.00604 -0.02808 -0.00615
Br14 0.00740 0.02922 -0.00515
Br15 0.03044 -0.01348 -0.00306
Br16 -0.03021 0.01198 -0.00501
Br17 -0.01846 0.02247 -0.01110
Br18 0.02030 0.02019 0.00625
Br19 0.02094 -0.01941 -0.00356
Br20 -0.02259 -0.02062 0.00483
Br21 0.01228 -0.02517 0.00917
Br22 -0.01492 0.02218 0.00335
Br23 0.02802 -0.00227 -0.00196
Br24 -0.02619 0.00852 -0.00680
Br25 0.01739 0.02616 0.01569
Br26 -0.02299 -0.02207 0.00936
Br27 -0.02730 0.00453 -0.00216
Br28 0.02884 -0.01044 0.00155
Br29 -0.00863 -0.02873 -0.00638
Br30 0.00587 0.02908 -0.00572
Br31 0.03007 -0.01194 -0.00413
Br32 -0.02912 0.01286 -0.00349
Ba1 0.03270 0.05735 0.01039
Ba2 0.02883 -0.05288 0.00911
Ba3 -0.02836 0.05358 -0.00947
Ba4 -0.03273 -0.05773 -0.01065
```

For the strain xx, ε∞ xx has the slope (3.274418 − 3.266365)/0.02 = 0.4026. The slope of the inverse is −ε∞⁻¹ (slope) ε∞⁻¹. Here and for the indices, ε∞ is the unstrained one of the permittivity's run, from a mesh of 3×3×1, whose xx, yy, zz, yz, xz and xy are 3.2757, 3.0921, 3.3270, 0.0004, 0.0382, 0.0044. With the light's pairs xx, yy, zz, yz, xz and xy as rows and the strains as columns, and averaged over the symmetry, p with the atoms held is:

```
-0.037   0.113   0.154   0.000   0.016   0.001
 0.185   0.064   0.161  -0.001  -0.014  -0.005
 0.078   0.066   0.064  -0.001   0.000   0.003
 0.000  -0.001   0.000  -0.031   0.002  -0.007
-0.011  -0.018  -0.001   0.004   0.000  -0.001
-0.002  -0.002   0.001  -0.006   0.000   0.000
```

The strain's forces shift the atoms by the inverse of the force constants times those forces, and the Raman tensors turn the shifts into a further change of ε∞, 4π/V times their product. That adds:

```
 0.332   0.170   0.206  -0.001  -0.033   0.001
 0.104   0.250   0.181  -0.002   0.005  -0.006
 0.267   0.226   0.305  -0.003  -0.034   0.000
-0.001   0.000   0.002   0.069  -0.011  -0.001
 0.034   0.011   0.025   0.002   0.116  -0.001
 0.002  -0.007  -0.006   0.004  -0.001   0.031
```

So the whole tensor is:

```
 0.295   0.282   0.360  -0.001  -0.017   0.003
 0.290   0.314   0.342  -0.003  -0.009  -0.011
 0.344   0.292   0.369  -0.004  -0.033   0.004
-0.001   0.000   0.003   0.038  -0.009  -0.007
 0.023  -0.007   0.023   0.006   0.116  -0.002
 0.001  -0.009  -0.005  -0.002  -0.001   0.031
```

The strain xx was repeated from a mesh of 4×4×2, which returned these values of ε∞ for its two senses:

```
3.280660 3.074642 3.320374 0.000659 0.039640 0.004207
3.272381 3.110086 3.336926 0.000666 0.037456 0.003950
```

Its largest entry is p₃₃ = 0.369. The tests of the frequencies move the ions' part by up to 0.0010, and the Raman tensors' error by up to 0.0034. That repeat moves its column by up to 0.0025. In quadrature, and rounded up, that is ±0.005. The cutoff and the size of the strains weren't tested.

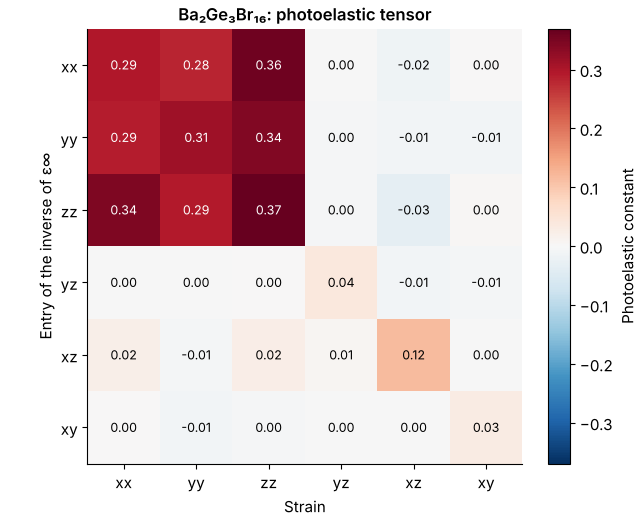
The photoelastic constants of polymorph S1 of Ba2Ge3Br16, with the atoms free: the change of each entry of the inverse of ε∞ for each strain.

The same stresses and forces give the elastic constants in GPa, with the atoms free:

```
18.6   8.5   8.0   0.2   1.5  -0.3
 8.5  17.2   4.9   0.0   0.3   0.4
 8.0   4.9  15.6   0.1   0.3   0.2
 0.2   0.0   0.1   3.1   0.9  -0.2
 1.5   0.3   0.3   0.9   7.4  -0.1
-0.3   0.4   0.2  -0.2  -0.1   7.6
```

Their inverse gives the strains for a pressure of 1 GPa as -1.9135, -3.6461, -4.3062, 0.0390, 0.6777, 0.2593%. Through p, ε∞ then changes by 0.33867, 0.30409 and 0.36946 along x, y and z, and over 2n that is 0.09356, 0.08647 and 0.10128 in the index for each GPa.

Sound bends light in proportion to n⁶p²/ρv³. The density ρ is 3946 kg/m³, and the speed v of a compression along each axis, taken as √(C/ρ) with that axis's own constant, is 2169, 2090 and 1985 m/s. With the light's polarisation as rows and the sound's direction as columns, the figures in 10⁻¹⁵ s³/kg are:

```
 75.97   77.77  147.49
 61.67   81.01  111.75
108.47   87.17  162.74
```

That leaves out the coupling to shear waves along an axis of low symmetry.

The error bars are numerical, and rounded up. They leave out the functional's own error, which is usually the larger, and all effects of temperature.

These are this log's own runs. The modes and the unstrained crystal's tensors are from those of the earlier logs, whose wall times name their builds.

```
Our DFT code, r²SCAN+rVV10, the stress and forces of a strained cell: 42 atoms (P1 at rest), 4×4×2 k-points, 500 eV, 26 s (median of 12 runs) on one NVIDIA H100 GPU
Our DFT code, r²SCAN, ε∞ of a strained cell: 42 atoms (P1 at rest), 3×3×1 k-points, 500 eV, 69 s (median of 12 runs) on one NVIDIA H100 GPU; the unmoved cell's ε∞ took 5 s, but in a newer build
Our DFT code, r²SCAN, ε∞ of a strained cell, from a finer mesh: 42 atoms (P1 at rest), 4×4×2 k-points, 500 eV, 3.9 min (median of 2 runs) on one NVIDIA H100 GPU
```
